# The electronic properties of each polymorph of Na9CaCu9Hg6Pd2Br36

The nominal charges in Na9CaCu9Hg6Pd2Br36 are Na +1, Ca +2, Cu +1, Hg +2, Pd +2 and Br -1. A search with a learned interatomic potential found its low states, of which a few were chosen to stand for the rest. The states were relaxed in DFT (VASP 6.6.1, r²SCAN+rVV10, PAW, a cutoff of 600 eV, no spin-orbit coupling and no U), keeping their symmetry. They were picked by the potential's energies, as the lowest states of the close polymorphs and of some unlike ones, with samples of the orderings, so some low states are left out. The relaxations used a coarser k-mesh than the final energies and bands. Spins started parallel, so other magnetic orders weren't tried here. A structure is given by its space group, its conventional cell in Å and degrees, and one atom of each site, with its Wyckoff position and fractional coordinates. Wave vectors and meshes refer to the primitive cell that was calculated, which isn't always the one printed. An atom's neighbours are those within 1.2 times the distance of its nearest, with each distance scaled by the two atoms' covalent radii, and any within the sum of those radii.

The states, with their space group (at a looser tolerance than in the listed structures), their energy in meV per atom above the lowest in DFT and in the learned potential, their volume in Å³/atom, and their r²SCAN+rVV10 gap in eV:
F1-1 (one ordering of polymorph F1), P1: 0.0, 0.0, 27.06, 0.45 (2.14 in the hybrid)
S11 (an ordered state), P1: +0.6, +2.1, 27.01, 0.21 (1.68 in the hybrid)
S6 (an ordered state), P1: +0.6, +1.8, 27.00, 0.30 (1.85 in the hybrid)
S9 (an ordered state of polymorph S6), P1: +0.6, +2.0, 27.11, 0.30 (1.85 in the hybrid)
S12 (an ordered state), P1: +1.3, +2.1, 27.03, 0.31 (1.75 in the hybrid)
F2-1 (one ordering of polymorph F2), P1: +1.7, +1.2, 27.21, 0.50 (2.12 in the hybrid)
S15 (an ordered state), P1: +1.8, +2.2, 27.26, 0.30 (1.92 in the hybrid)
F1-2 (an ordering of polymorph F1), P1: +2.1, +3.9, 27.07, 0.26 (1.70 in the hybrid)
S174 (an ordered state), P1: +4.1, +5.7, 27.18, 0.56 (2.10 in the hybrid)
F3-1 (one ordering of polymorph F3), P1: +4.3, +1.6, 27.44, 0.41 (2.00 in the hybrid)
S7 (an ordered state), P1: +4.3, +1.8, 27.33, 0.40 (1.98 in the hybrid)
S89 (an ordered state), P1: +4.7, +4.5, 27.47, 0.47 (2.10 in the hybrid)
S10 (an ordered state), P1: +5.1, +2.0, 27.49, 0.30 (1.89 in the hybrid)
S57 (an ordered state), P1: +5.2, +3.9, 27.48, 0.49 (2.10 in the hybrid)
S439 (an ordered state), P1: +6.1, +7.9, 27.17, 0.27 (1.86 in the hybrid)
F2-5 (an ordering of polymorph F2), P1: +7.3, +7.7, 26.72, 0.43 (1.88 in the hybrid)
F3-6 (an ordering of polymorph F3), P1: +8.7, +9.1, 27.35, 0.40 (1.93 in the hybrid)
F1-SQS (a special quasirandom structure of polymorph F1), P1: +11.7, +20.8, 26.95, 0.27, spin-polarised
S894 (an ordered state), P1: +12.4, +10.9, 27.11, 0.49 (2.08 in the hybrid)
S1261 (an ordered state), P1: +15.3, +12.4, 27.16, 0.52 (2.14 in the hybrid)
The hybrid's share of exact exchange is 1/ε∞. For F2-1, F3-1, S6, S7, S15, S57, S89, S174, F2-5, S439, F3-6, S894, S1261, S10, S9, S11 and S12 it was taken from another low structure's ε∞. Any other ordering takes its framework's.

The polymorphs in DFT, with the static energy of the lowest state calculated for each, in meV per atom above the lowest of all and then against the competing mixture:
F1: 0.0, +24.7
S11: +0.6, +25.2
S6: +0.6, +25.2
S12: +1.3, +25.9
F2: +1.7, +26.3
S15: +1.8, +26.5
S174: +4.1, +28.8
F3: +4.3, +28.9
S7: +4.3, +29.0
S89: +4.7, +29.3
S10: +5.1, +29.7
S57: +5.2, +29.9
S439: +6.1, +30.8
S894: +12.4, +37.1
S1261: +15.3, +39.9
In static DFT Na9CaCu9Hg6Pd2Br36 lies 24.7 meV/atom above CaBr2, PdBr2, HgBr2, NaBr and CuBr, which are DFT's lowest mixture of the solids that the potential put in a mixture at any temperature. With the potential's free energies shifted by DFT, the lowest polymorph with DFT and its free energy above the products in meV per atom are F1 at +23.6 at 100 K, F1 at +21.9 at 300 K, F1 at +20.6 at 450 K, S15 at +19.2 at 600 K and S89 at +56.2 at 900 K. On that basis, at 100, 300 and 450 K Na9CaCu9Hg6Pd2Br36 is unstable, and would split into CaBr2, CuBr, HgBr2, NaBr and PdBr2; at 600 K it is unstable, and would split into CuBr, HgBr2, NaBr, NaCaBr3 and PdBr2; at 900 K it is unstable, and would split into CuBr, Na3Ca2Br7, NaBr, PdBr2 and HgBr2 gas.

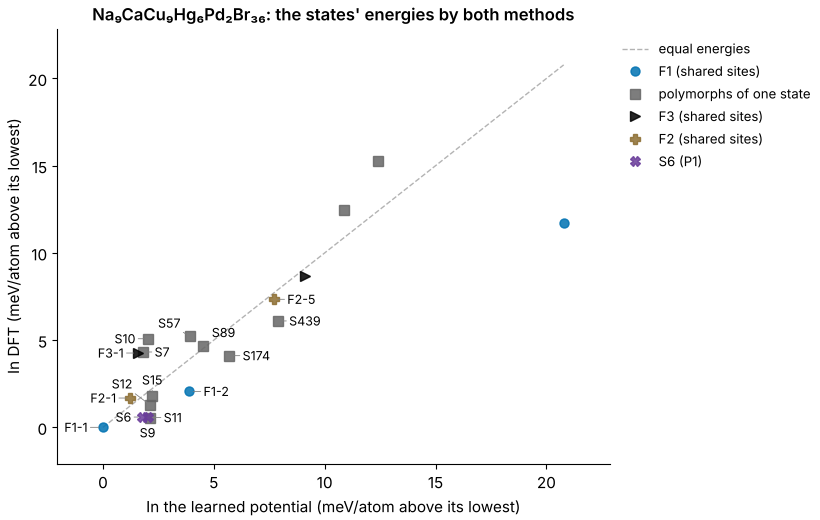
The static energies of the 20 states relaxed in r²SCAN+rVV10 against the learned potential's, by polymorph. Both put F1-1 lowest. After a common shift the two differ by 2.6 meV/atom, as a root mean square.

## Each polymorph's properties

Each polymorph has its own properties, averaged over its own orderings and no others. An ordering's share is the potential's, for all the orderings that it stands for, times the Boltzmann factor of what DFT changes in the energy of its cell. Where one ordering's DFT energy is rough, its polymorph keeps the potential's shares, and DFT moves no weight. An error of 1 meV per atom in a large cell is several kT, so DFT's shares can fall on one ordering by chance, and the average under the potential's own shares follows in brackets. The spread is that over the orderings. The polymorphs' properties are for static structures, with no thermal expansion and no shift of the gap by vibrations.

Polymorph F1 at 100 K: F1-1 100%. That is 1.0 effective orderings, and the weights are the potential's.
volume: 27.06 Å³/atom
r²SCAN+rVV10 gap: 0.452 eV, spread 0.000 (0.452)
r²SCAN+rVV10 direct gap: 0.460 eV, spread 0.000 (0.460)
gap in the hybrid: 2.135 eV, spread 0.000 (2.135)
mean inverse hole mass: 0.13 per electron mass
mean inverse electron mass: 0.13 per electron mass, spread 0.00 (0.13)
framework's ε∞: 4.82

Polymorph F1 at 200 K: F1-1 100%. That is 1.0 effective orderings, and DFT moved 0.1% of the weight.
volume: 27.06 Å³/atom, spread 0.00 (27.06)
r²SCAN+rVV10 gap: 0.452 eV, spread 0.004 (0.452)
r²SCAN+rVV10 direct gap: 0.460 eV, spread 0.004 (0.460)
gap in the hybrid: 2.135 eV, spread 0.009 (2.135)
mean inverse hole mass: 0.13 per electron mass, spread 0.00 (0.13)
mean inverse electron mass: 0.13 per electron mass, spread 0.00 (0.13)
framework's ε∞: 4.82

Polymorph S11, which is taken as one ordered structure:
volume: 27.01 Å³/atom
r²SCAN+rVV10 gap: 0.206 eV
r²SCAN+rVV10 direct gap: 0.215 eV
gap in the hybrid: 1.683 eV
mean inverse hole mass: 0.07 per electron mass
mean inverse electron mass: 0.07 per electron mass

Polymorph S6, which is taken as one ordered structure, from its state S9:
volume: 27.11 Å³/atom
r²SCAN+rVV10 gap: 0.295 eV
r²SCAN+rVV10 direct gap: 0.309 eV
gap in the hybrid: 1.850 eV
mean inverse hole mass: 0.07 per electron mass
mean inverse electron mass: 0.13 per electron mass

Polymorph S12, which is taken as one ordered structure:
volume: 27.03 Å³/atom
r²SCAN+rVV10 gap: 0.306 eV
r²SCAN+rVV10 direct gap: 0.308 eV
gap in the hybrid: 1.751 eV
mean inverse hole mass: 0.05 per electron mass
mean inverse electron mass: 0.03 per electron mass

Polymorph F2 at 100 K: F2-1 100%. That is 1.0 effective orderings, and the weights are the potential's.
volume: 27.21 Å³/atom
r²SCAN+rVV10 gap: 0.504 eV
r²SCAN+rVV10 direct gap: 0.506 eV
gap in the hybrid: 2.125 eV
mean inverse hole mass: 0.08 per electron mass
mean inverse electron mass: 0.10 per electron mass

Polymorph F2 at 200 K: F2-1 100%. That is 1.0 effective orderings, and the weights are the potential's.
volume: 27.21 Å³/atom, spread 0.00 (27.21)
r²SCAN+rVV10 gap: 0.504 eV
r²SCAN+rVV10 direct gap: 0.506 eV
gap in the hybrid: 2.125 eV, spread 0.000 (2.125)
mean inverse hole mass: 0.08 per electron mass
mean inverse electron mass: 0.10 per electron mass, spread 0.00 (0.10)

Polymorph S15, which is taken as one ordered structure:
volume: 27.26 Å³/atom
r²SCAN+rVV10 gap: 0.302 eV
r²SCAN+rVV10 direct gap: 0.307 eV
gap in the hybrid: 1.920 eV
mean inverse hole mass: 0.05 per electron mass
mean inverse electron mass: 0.04 per electron mass

Polymorph S174, which is taken as one ordered structure:
volume: 27.18 Å³/atom
r²SCAN+rVV10 gap: 0.560 eV
r²SCAN+rVV10 direct gap: 0.565 eV
gap in the hybrid: 2.102 eV
mean inverse hole mass: 0.26 per electron mass
mean inverse electron mass: 0.10 per electron mass

Polymorph F3 at 100 K: F3-1 100%. That is 1.0 effective orderings, and the weights are the potential's.
volume: 27.44 Å³/atom
r²SCAN+rVV10 gap: 0.411 eV
r²SCAN+rVV10 direct gap: 0.418 eV
gap in the hybrid: 1.998 eV
mean inverse hole mass: 0.14 per electron mass
mean inverse electron mass: 0.13 per electron mass

Polymorph F3 at 200 K: F3-1 100%. That is 1.0 effective orderings, and the weights are the potential's.
volume: 27.44 Å³/atom
r²SCAN+rVV10 gap: 0.411 eV
r²SCAN+rVV10 direct gap: 0.418 eV
gap in the hybrid: 1.998 eV
mean inverse hole mass: 0.14 per electron mass
mean inverse electron mass: 0.13 per electron mass

Polymorph S7, which is taken as one ordered structure:
volume: 27.33 Å³/atom
r²SCAN+rVV10 gap: 0.400 eV
r²SCAN+rVV10 direct gap: 0.400 eV
gap in the hybrid: 1.985 eV
mean inverse hole mass: 0.27 per electron mass
mean inverse electron mass: 0.08 per electron mass

Polymorph S89, which is taken as one ordered structure:
volume: 27.47 Å³/atom
r²SCAN+rVV10 gap: 0.467 eV
r²SCAN+rVV10 direct gap: 0.477 eV
gap in the hybrid: 2.102 eV
mean inverse hole mass: 0.04 per electron mass
mean inverse electron mass: 0.09 per electron mass

Polymorph S10, which is taken as one ordered structure:
volume: 27.49 Å³/atom
r²SCAN+rVV10 gap: 0.301 eV
r²SCAN+rVV10 direct gap: 0.307 eV
gap in the hybrid: 1.887 eV
mean inverse hole mass: 0.09 per electron mass
mean inverse electron mass: 0.03 per electron mass

Polymorph S57, which is taken as one ordered structure:
volume: 27.48 Å³/atom
r²SCAN+rVV10 gap: 0.492 eV
r²SCAN+rVV10 direct gap: 0.496 eV
gap in the hybrid: 2.102 eV
mean inverse hole mass: 0.14 per electron mass
mean inverse electron mass: 0.18 per electron mass

Polymorph S439, which is taken as one ordered structure:
volume: 27.17 Å³/atom
r²SCAN+rVV10 gap: 0.267 eV
r²SCAN+rVV10 direct gap: 0.274 eV
gap in the hybrid: 1.857 eV
mean inverse hole mass: 0.09 per electron mass
mean inverse electron mass: 0.05 per electron mass

Polymorph S894, which is taken as one ordered structure:
volume: 27.11 Å³/atom
r²SCAN+rVV10 gap: 0.495 eV
r²SCAN+rVV10 direct gap: 0.499 eV
gap in the hybrid: 2.079 eV
mean inverse hole mass: 0.31 per electron mass
mean inverse electron mass: 0.04 per electron mass

Polymorph S1261, which is taken as one ordered structure:
volume: 27.16 Å³/atom
r²SCAN+rVV10 gap: 0.525 eV
r²SCAN+rVV10 direct gap: 0.544 eV
gap in the hybrid: 2.142 eV
mean inverse hole mass: 0.27 per electron mass
mean inverse electron mass: 0.14 per electron mass

The mean density of states of polymorph F1 at 300 K, per eV and atom, every 0.2 eV from -8 eV, with each ordering's valence top or Fermi level at 0:
0.07 0.36 0.38 1.00 1.60 1.10 0.24 0.00 0.00 0.09 0.21 0.33 0.48 0.34 0.58 0.53 0.44 0.50 0.94 1.14 1.13 1.08 1.11 1.07 1.04 1.15 1.24 1.33 1.23 0.81 0.69 0.74 0.69 0.72 0.93 1.24 1.21 0.92 0.85 0.50 0.25 0.02 0.14 0.17 0.05 0.19 0.08 0.10 0.20 0.16 0.11 0.06 0.00 0.00 0.01 0.06 0.06 0.07 0.16 0.23 0.39 0.42 0.40 0.42 0.42 0.44 0.54 0.63 0.63 0.59 0.58

The mean density of states of polymorph F1 at 900 K, per eV and atom, every 0.2 eV from -8 eV, with each ordering's valence top or Fermi level at 0:
0.08 0.40 0.35 1.00 1.63 1.08 0.21 0.00 0.00 0.08 0.25 0.36 0.48 0.36 0.54 0.50 0.43 0.51 0.96 1.13 1.12 1.08 1.12 1.08 1.07 1.15 1.24 1.32 1.21 0.84 0.70 0.67 0.65 0.73 1.10 1.26 1.21 0.94 0.77 0.45 0.23 0.04 0.15 0.13 0.04 0.16 0.09 0.11 0.22 0.17 0.11 0.05 0.00 0.00 0.02 0.06 0.05 0.08 0.15 0.23 0.39 0.42 0.39 0.42 0.43 0.44 0.55 0.63 0.62 0.59 0.59

The mean density of states of polymorph F3 at 300 K, per eV and atom, every 0.2 eV from -8 eV, with each ordering's valence top or Fermi level at 0:
0.12 0.36 0.33 1.04 1.68 1.00 0.22 0.01 0.00 0.10 0.31 0.31 0.28 0.42 0.63 0.54 0.49 0.47 0.84 1.10 1.10 1.09 1.16 1.21 1.17 1.23 1.26 1.19 1.22 0.76 0.60 0.53 0.51 0.60 0.90 1.19 1.27 1.18 0.83 0.66 0.36 0.03 0.15 0.15 0.02 0.05 0.14 0.26 0.16 0.14 0.15 0.03 0.00 0.00 0.00 0.00 0.05 0.14 0.14 0.24 0.42 0.43 0.38 0.47 0.45 0.48 0.55 0.60 0.62 0.65 0.61

The mean density of states of polymorph F3 at 900 K, per eV and atom, every 0.2 eV from -8 eV, with each ordering's valence top or Fermi level at 0:
0.13 0.36 0.33 1.04 1.68 1.00 0.22 0.01 0.00 0.10 0.31 0.31 0.28 0.41 0.62 0.54 0.49 0.47 0.84 1.10 1.10 1.10 1.16 1.20 1.18 1.23 1.27 1.19 1.21 0.76 0.59 0.53 0.52 0.60 0.89 1.20 1.27 1.18 0.83 0.66 0.36 0.03 0.15 0.15 0.03 0.06 0.14 0.25 0.16 0.14 0.16 0.03 0.00 0.00 0.00 0.00 0.05 0.14 0.14 0.24 0.41 0.43 0.38 0.46 0.45 0.48 0.55 0.60 0.62 0.65 0.61

The mean density of states of polymorph F2 at 300 K, per eV and atom, every 0.2 eV from -8 eV, with each ordering's valence top or Fermi level at 0:
0.07 0.13 0.43 0.95 1.43 1.31 0.33 0.01 0.00 0.07 0.22 0.41 0.44 0.29 0.56 0.55 0.43 0.49 0.84 1.18 1.21 1.18 1.02 1.06 1.14 1.25 1.20 1.22 1.15 0.89 0.57 0.66 0.80 0.71 1.14 1.23 1.12 1.04 0.77 0.48 0.22 0.02 0.12 0.20 0.05 0.15 0.11 0.14 0.19 0.13 0.11 0.06 0.00 0.00 0.01 0.06 0.07 0.02 0.14 0.25 0.27 0.45 0.43 0.49 0.51 0.46 0.53 0.60 0.60 0.60 0.57 0.61 0.57 0.59 0.61

The mean density of states of polymorph F2 at 900 K, per eV and atom, every 0.2 eV from -8 eV, with each ordering's valence top or Fermi level at 0:
0.07 0.13 0.44 0.93 1.45 1.30 0.33 0.01 0.00 0.06 0.22 0.42 0.45 0.30 0.55 0.54 0.43 0.49 0.85 1.16 1.19 1.17 1.02 1.06 1.14 1.25 1.21 1.22 1.15 0.88 0.57 0.66 0.78 0.69 1.17 1.27 1.14 1.05 0.76 0.47 0.21 0.02 0.12 0.19 0.05 0.14 0.11 0.14 0.20 0.14 0.11 0.06 0.00 0.00 0.01 0.06 0.07 0.02 0.15 0.25 0.27 0.44 0.43 0.48 0.50 0.46 0.52 0.60 0.60 0.60 0.58

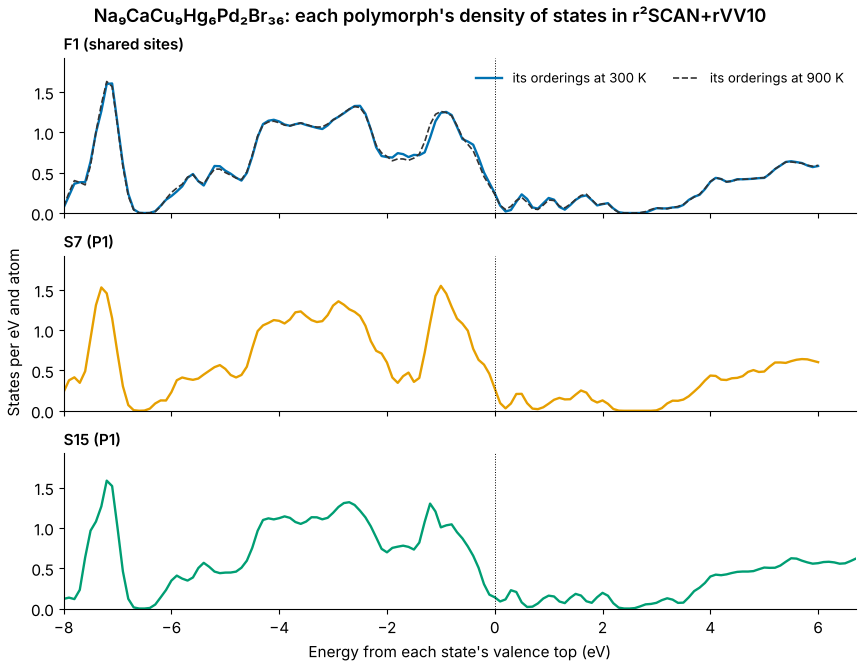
The density of states of F1, S7 and S15, the lowest 3 polymorphs in the potential at 300 K that have DFT. F1 is averaged over its own static orderings, as weighted at 300 and 900 K. Each state's valence top is put at 0, and each is smeared by 0.1 eV.
